# Powder patterns and thermal motion: Mg3Ga2B4O12, polymorph F2

DFT here is VASP in r²SCAN+rVV10.

The nominal charges in Mg3Ga2B4O12 are Mg +2, Ga +3, B +3 and O -2.

The phonons here are calculated in the learned interatomic potential that was used for the structure search.

A powder pattern is how a laboratory would recognise the phase. The lines' places follow from the cell by Bragg's law, λ = 2d sin θ, and their strengths from the structure factor F = Σ f·exp(−2π² g·U·g)·exp(2πi g·r), summed over the atoms. Here g is the reciprocal vector of length 1/d, r an atom's place, U its tensor of mean square displacements, and f its scattering strength. For X-rays f starts at the atomic number and falls with sin θ/λ, and for neutrons it's a fixed length, which doesn't grow with the atomic number. Both come from standard tables for neutral, natural atoms. The wavelength is set to λ = 1.5406 Å (copper Kα₁) throughout.

Polymorph F2's values are those of ordering F2-1 (P1, 63 atoms) alone. It stands for 100% of the weight at 300 K, which is its own and that of any other orderings that weren't calculated and are assigned to it. It is periodic, so disorder among the sites isn't included.

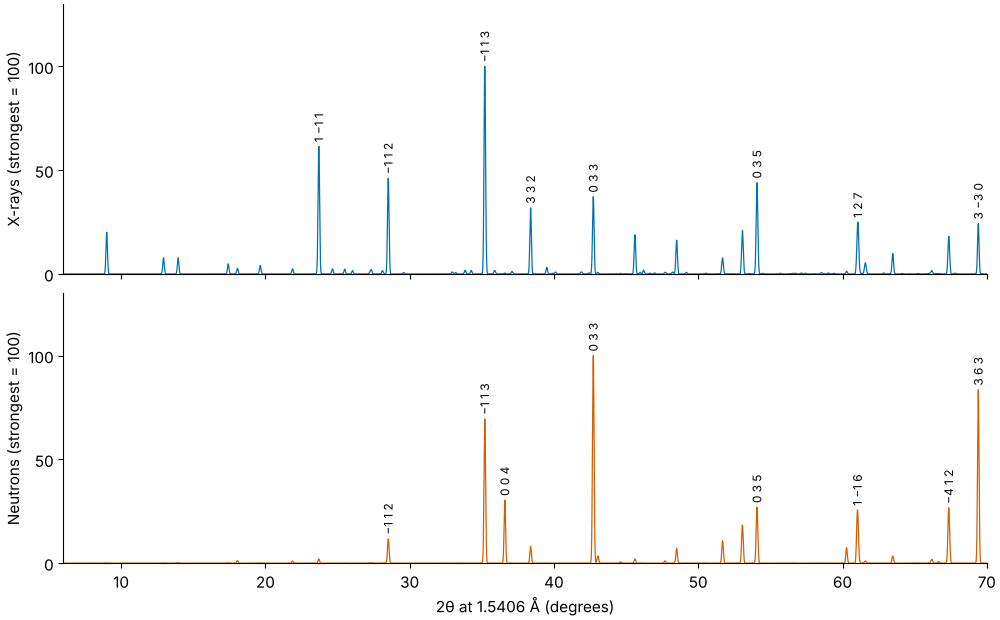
The calculated powder pattern of F2, for X-rays (top) and neutrons (bottom). Lines are given a full width of 0.12°, and some strong peaks are labelled, in the conventional cell of F2, by the reflection that adds the most at their top.

## Polymorph F2

DFT's static cell, in P1, has a = 8.087, b = 8.088 and c = 10.815 Å, with α = 68.1°, β = 68.1° and γ = 60.0°. The thermal strain comes from the learned potential's phonons in twelve strained cells. To first order it is the elastic compliance times Σ E·γ/V, where E is a mode's energy with its zero-point part, γ its Grüneisen tensor and V the volume. At 300 K that gives 0.37%, 0.37% and 0.51% along a, b and c. The cell then has a = 8.117, b = 8.118 and c = 10.870 Å, with α = 68.1°, β = 68.1° and γ = 60.0°, which is 1.3% larger in volume. The fractional coordinates are left as DFT's.

### Thermal motion

An atom of mass m has U = Σ E·e·e*/(m·ω²), averaged over the mesh's wave vectors and summed over the branches, where E is a mode's energy with its zero-point part and e the atom's part of its eigenvector. These come from the learned potential's harmonic phonons, on a mesh of 8×8×4. A finite mesh misses a little of the longest waves' motion. At 300 K the distinct sites have the following, in Å², with B = 8π²U for the mean.

| Element and Wyckoff letter | x | y | z | Least U | Middle | Greatest | Mean U | B |
| --- | --- | --- | --- | --- | --- | --- | --- | --- |
| B a | 0.3710 | 0.7094 | 0.8809 | 0.0034 | 0.0035 | 0.0047 | 0.0039 | 0.31 |
| B a | 0.9585 | 0.6303 | 0.1180 | 0.0035 | 0.0036 | 0.0048 | 0.0039 | 0.31 |
| B a | 0.7868 | 0.7867 | 0.6360 | 0.0033 | 0.0034 | 0.0048 | 0.0038 | 0.30 |
| B a | 0.8775 | 0.8762 | 0.3695 | 0.0034 | 0.0034 | 0.0048 | 0.0039 | 0.30 |
| B a | 0.7031 | 0.0394 | 0.8791 | 0.0034 | 0.0035 | 0.0047 | 0.0039 | 0.31 |
| B a | 0.2957 | 0.9571 | 0.1193 | 0.0035 | 0.0036 | 0.0047 | 0.0039 | 0.31 |
| B a | 0.1181 | 0.1221 | 0.6360 | 0.0033 | 0.0034 | 0.0048 | 0.0038 | 0.30 |
| B a | 0.2071 | 0.2110 | 0.3693 | 0.0034 | 0.0034 | 0.0048 | 0.0039 | 0.30 |
| B a | 0.0412 | 0.3698 | 0.8822 | 0.0034 | 0.0035 | 0.0047 | 0.0039 | 0.31 |
| B a | 0.6244 | 0.2935 | 0.1152 | 0.0034 | 0.0035 | 0.0047 | 0.0039 | 0.31 |
| B a | 0.4545 | 0.4544 | 0.6359 | 0.0033 | 0.0034 | 0.0048 | 0.0038 | 0.30 |
| B a | 0.5425 | 0.5421 | 0.3693 | 0.0033 | 0.0034 | 0.0047 | 0.0038 | 0.30 |
| O a | 0.8574 | 0.5361 | 0.1179 | 0.0033 | 0.0039 | 0.0067 | 0.0046 | 0.37 |
| O a | 0.6542 | 0.3736 | 0.6314 | 0.0031 | 0.0040 | 0.0059 | 0.0043 | 0.34 |
| O a | 0.1763 | 0.8101 | 0.8837 | 0.0033 | 0.0040 | 0.0066 | 0.0046 | 0.36 |
| O a | 0.3214 | 0.0134 | 0.3793 | 0.0032 | 0.0042 | 0.0060 | 0.0045 | 0.35 |
| O a | 0.8686 | 0.8246 | 0.1186 | 0.0033 | 0.0039 | 0.0067 | 0.0046 | 0.37 |
| O a | 0.7065 | 0.6719 | 0.6305 | 0.0032 | 0.0039 | 0.0061 | 0.0044 | 0.35 |
| O a | 0.4679 | 0.5126 | 0.8769 | 0.0032 | 0.0040 | 0.0062 | 0.0045 | 0.35 |
| O a | 0.6176 | 0.6553 | 0.3785 | 0.0032 | 0.0042 | 0.0060 | 0.0045 | 0.35 |
| O a | 0.1557 | 0.5219 | 0.1246 | 0.0032 | 0.0038 | 0.0064 | 0.0044 | 0.35 |
| O a | 0.0048 | 0.3225 | 0.6306 | 0.0032 | 0.0040 | 0.0061 | 0.0044 | 0.35 |
| O a | 0.4782 | 0.8027 | 0.8767 | 0.0033 | 0.0039 | 0.0062 | 0.0045 | 0.35 |
| O a | 0.6792 | 0.9497 | 0.3805 | 0.0032 | 0.0043 | 0.0063 | 0.0046 | 0.36 |
| O a | 0.1882 | 0.8618 | 0.1251 | 0.0032 | 0.0038 | 0.0064 | 0.0045 | 0.35 |
| O a | 0.9842 | 0.7113 | 0.6243 | 0.0032 | 0.0042 | 0.0061 | 0.0045 | 0.36 |
| O a | 0.5068 | 0.1461 | 0.8747 | 0.0032 | 0.0038 | 0.0061 | 0.0044 | 0.34 |
| O a | 0.6530 | 0.3437 | 0.3795 | 0.0032 | 0.0042 | 0.0063 | 0.0046 | 0.36 |
| O a | 0.2016 | 0.1523 | 0.1184 | 0.0033 | 0.0040 | 0.0068 | 0.0047 | 0.37 |
| O a | 0.0432 | 0.0107 | 0.6254 | 0.0032 | 0.0042 | 0.0059 | 0.0044 | 0.35 |
| O a | 0.7952 | 0.8452 | 0.8809 | 0.0033 | 0.0039 | 0.0064 | 0.0045 | 0.36 |
| O a | 0.9545 | 0.9880 | 0.3782 | 0.0032 | 0.0042 | 0.0060 | 0.0045 | 0.35 |
| O a | 0.4900 | 0.8530 | 0.1189 | 0.0033 | 0.0040 | 0.0069 | 0.0047 | 0.37 |
| O a | 0.3428 | 0.6518 | 0.6238 | 0.0032 | 0.0042 | 0.0061 | 0.0045 | 0.36 |
| O a | 0.8066 | 0.1370 | 0.8749 | 0.0032 | 0.0038 | 0.0060 | 0.0043 | 0.34 |
| O a | 0.0096 | 0.2897 | 0.3779 | 0.0032 | 0.0043 | 0.0060 | 0.0045 | 0.35 |
| O a | 0.5187 | 0.2043 | 0.1153 | 0.0033 | 0.0039 | 0.0068 | 0.0047 | 0.37 |
| O a | 0.3188 | 0.0453 | 0.6295 | 0.0032 | 0.0040 | 0.0061 | 0.0044 | 0.35 |
| O a | 0.8441 | 0.4748 | 0.8774 | 0.0031 | 0.0039 | 0.0062 | 0.0044 | 0.35 |
| O a | 0.9934 | 0.6759 | 0.3723 | 0.0032 | 0.0041 | 0.0060 | 0.0044 | 0.35 |
| O a | 0.5296 | 0.4906 | 0.1220 | 0.0032 | 0.0039 | 0.0065 | 0.0045 | 0.36 |
| O a | 0.3763 | 0.3381 | 0.6299 | 0.0032 | 0.0040 | 0.0061 | 0.0044 | 0.35 |
| O a | 0.1345 | 0.1736 | 0.8770 | 0.0032 | 0.0038 | 0.0062 | 0.0044 | 0.35 |
| O a | 0.2881 | 0.3272 | 0.3733 | 0.0032 | 0.0040 | 0.0063 | 0.0045 | 0.36 |
| O a | 0.8200 | 0.1916 | 0.1147 | 0.0032 | 0.0040 | 0.0068 | 0.0047 | 0.37 |
| O a | 0.6700 | 0.9865 | 0.6306 | 0.0032 | 0.0040 | 0.0058 | 0.0043 | 0.34 |
| O a | 0.1428 | 0.4612 | 0.8839 | 0.0033 | 0.0039 | 0.0064 | 0.0045 | 0.36 |
| O a | 0.3421 | 0.6222 | 0.3726 | 0.0031 | 0.0040 | 0.0060 | 0.0044 | 0.35 |
| Mg a | 0.4879 | 0.8236 | 0.5284 | 0.0039 | 0.0039 | 0.0056 | 0.0045 | 0.35 |
| Mg a | 0.5885 | 0.9239 | 0.2296 | 0.0044 | 0.0045 | 0.0047 | 0.0045 | 0.36 |
| Mg a | 0.8408 | 0.5110 | 0.4690 | 0.0041 | 0.0042 | 0.0063 | 0.0048 | 0.38 |
| Mg a | 0.8236 | 0.1559 | 0.5281 | 0.0039 | 0.0041 | 0.0055 | 0.0045 | 0.36 |
| Mg a | 0.9217 | 0.2561 | 0.2291 | 0.0044 | 0.0045 | 0.0046 | 0.0045 | 0.36 |
| Mg a | 0.1750 | 0.8432 | 0.4723 | 0.0039 | 0.0040 | 0.0060 | 0.0046 | 0.37 |
| Mg a | 0.0752 | 0.7420 | 0.7723 | 0.0043 | 0.0044 | 0.0045 | 0.0044 | 0.35 |
| Mg a | 0.1555 | 0.4901 | 0.5309 | 0.0040 | 0.0041 | 0.0057 | 0.0046 | 0.36 |
| Mg a | 0.5097 | 0.1747 | 0.4693 | 0.0040 | 0.0041 | 0.0062 | 0.0048 | 0.38 |
| Ga a | 0.7401 | 0.4092 | 0.7734 | 0.0034 | 0.0035 | 0.0035 | 0.0035 | 0.27 |
| Ga a | 0.9964 | 0.9968 | 0.0030 | 0.0031 | 0.0034 | 0.0040 | 0.0035 | 0.28 |
| Ga a | 0.3279 | 0.3297 | 0.0036 | 0.0030 | 0.0035 | 0.0040 | 0.0035 | 0.28 |
| Ga a | 0.2568 | 0.5898 | 0.2283 | 0.0035 | 0.0036 | 0.0036 | 0.0035 | 0.28 |
| Ga a | 0.4077 | 0.0750 | 0.7728 | 0.0034 | 0.0034 | 0.0035 | 0.0035 | 0.27 |
| Ga a | 0.6686 | 0.6689 | 0.0031 | 0.0033 | 0.0034 | 0.0039 | 0.0035 | 0.28 |

| T (K) | Mean U of B | Mean U of O | Mean U of Mg | Mean U of Ga |
| --- | --- | --- | --- | --- |
| 0 | 0.0024 | 0.0026 | 0.0023 | 0.0013 |
| 100 | 0.0026 | 0.0028 | 0.0026 | 0.0016 |
| 200 | 0.0032 | 0.0035 | 0.0035 | 0.0025 |
| 300 | 0.0039 | 0.0045 | 0.0046 | 0.0035 |
| 400 | 0.0047 | 0.0056 | 0.0058 | 0.0046 |
| 600 | 0.0064 | 0.0079 | 0.0084 | 0.0067 |
| 900 | 0.0091 | 0.0115 | 0.0124 | 0.0100 |

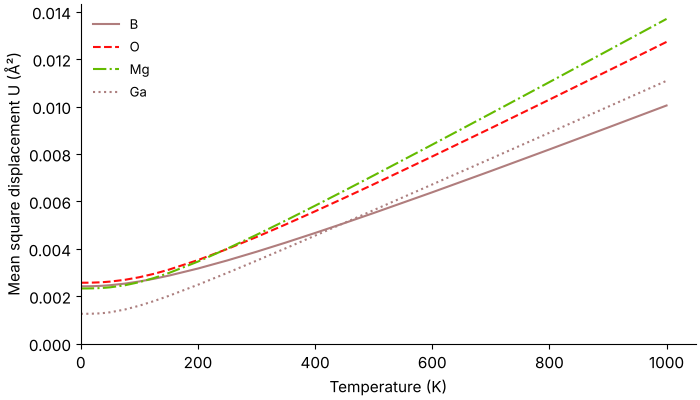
The harmonic mean square displacement along one direction in F2, averaged over directions and over each element's atoms. What remains at 0 K is zero-point motion.

### The strongest X-ray line, worked through

For −1 1 3, d = 2.5471 Å, so 2θ = 35.21° and sin θ/λ = 0.1963 per Å. Each element's sum is over its atoms in the calculated cell of 63, and holds their phases and thermal factors.

| Element | f (electrons) | Sum, real part | Imaginary part |
| --- | --- | --- | --- |
| B | 2.74 | 10.655 | 0.207 |
| O | 5.69 | 3.048 | 0.059 |
| Mg | 8.78 | 8.138 | 0.180 |
| Ga | 25.05 | 5.916 | 0.151 |

Adding f times each sum gives |F| = 266.2 electrons. The line's strength is |F|² times the number of equivalent reflections, 2, times the Lorentz and polarisation factor (1 + cos²2θ)/(sin²θ·cos θ) = 19.1. Neutrons have the same form without the factor 1 + cos²2θ.

### Lines

From 2θ = 3.1° to 70°, 159 distinct reflections reach 1% of the strongest for X-rays or for neutrons. These are the 150 strongest. Reflections that overlap are listed apart.

| h k l | d (Å) | 2θ (°) | Equivalents | X-ray F (electrons) | X-ray strength (strongest = 100) | Neutron F (fm) | Neutron strength (strongest = 100) |
| --- | --- | --- | --- | --- | --- | --- | --- |
| 0 0 1 | 9.8141 | 9.00 | 2 | 49.5 | 58.2 | 3.6 | 0.5 |
| 0 1 0 | 6.8393 | 12.93 | 2 | 16.2 | 3.0 | 1.7 | 0.1 |
| 1 0 0 | 6.8389 | 12.93 | 2 | 20.2 | 4.7 | 2.7 | 0.2 |
| 1 1 1 | 6.8356 | 12.94 | 2 | 36.4 | 15.1 | 4.4 | 0.4 |
| 0 1 1 | 6.3426 | 13.95 | 2 | 33.1 | 10.7 | 5.3 | 0.5 |
| 1 0 1 | 6.3424 | 13.95 | 2 | 34.8 | 11.8 | 5.3 | 0.5 |
| 0 1 −1 | 5.0857 | 17.42 | 2 | 36.3 | 8.2 | 5.8 | 0.4 |
| 1 0 −1 | 5.0854 | 17.42 | 2 | 30.6 | 5.8 | 4.7 | 0.3 |
| 0 0 2 | 4.9071 | 18.06 | 2 | 37.0 | 7.9 | 19.4 | 4.1 |
| 1 1 −1 | 4.5168 | 19.64 | 2 | 39.6 | 7.6 | 6.5 | 0.4 |
| 0 1 2 | 4.5128 | 19.66 | 2 | 27.9 | 3.8 | 4.5 | 0.2 |
| 1 −1 0 | 4.0591 | 21.88 | 2 | 25.2 | 2.5 | 12.5 | 1.2 |
| 1 2 1 | 4.0588 | 21.88 | 2 | 24.8 | 2.4 | 12.5 | 1.2 |
| 2 1 1 | 4.0586 | 21.88 | 2 | 24.5 | 2.3 | 12.3 | 1.1 |
| 1 2 0 | 3.7522 | 23.69 | 2 | 8.9 | 0.3 | 17.5 | 2.0 |
| 2 1 0 | 3.7520 | 23.69 | 2 | 134.8 | 59.8 | 6.5 | 0.3 |
| 1 −1 1 | 3.7510 | 23.70 | 2 | 135.1 | 60.0 | 6.6 | 0.3 |
| −1 1 1 | 3.7509 | 23.70 | 2 | 8.9 | 0.3 | 17.6 | 2.0 |
| 1 2 2 | 3.7493 | 23.71 | 2 | 135.0 | 59.8 | 6.5 | 0.3 |
| 2 1 2 | 3.7492 | 23.71 | 2 | 8.9 | 0.3 | 17.7 | 2.0 |
| 1 0 −2 | 3.6104 | 24.64 | 2 | 29.8 | 2.7 | 4.6 | 0.1 |
| 1 1 3 | 3.6074 | 24.66 | 2 | 37.7 | 4.3 | 5.6 | 0.2 |
| 2 2 1 | 3.4906 | 25.50 | 2 | 40.2 | 4.5 | 6.2 | 0.2 |
| 0 2 0 | 3.4196 | 26.04 | 2 | 25.3 | 1.7 | 1.0 | 0.0 |
| 2 0 0 | 3.4195 | 26.04 | 2 | 32.5 | 2.9 | 2.9 | 0.0 |
| 0 0 3 | 3.2714 | 27.24 | 2 | 26.5 | 1.7 | 11.9 | 0.7 |
| 1 0 3 | 3.2597 | 27.34 | 2 | 40.0 | 3.9 | 8.8 | 0.4 |
| 0 1 3 | 3.2597 | 27.34 | 2 | 25.0 | 1.5 | 6.6 | 0.2 |
| 0 2 2 | 3.1713 | 28.12 | 2 | 36.2 | 3.0 | 6.3 | 0.2 |
| 2 0 2 | 3.1712 | 28.12 | 2 | 25.2 | 1.5 | 4.2 | 0.1 |
| 1 2 −1 | 3.1293 | 28.50 | 2 | 102.8 | 23.5 | 53.0 | 12.6 |
| 2 1 −1 | 3.1291 | 28.50 | 2 | 100.8 | 22.6 | 13.0 | 0.8 |
| 1 −1 2 | 3.1277 | 28.51 | 2 | 100.4 | 22.4 | 13.1 | 0.8 |
| −1 1 2 | 3.1277 | 28.52 | 2 | 102.3 | 23.3 | 52.5 | 12.4 |
| 1 2 3 | 3.1259 | 28.53 | 2 | 100.7 | 22.5 | 12.9 | 0.7 |
| 2 1 3 | 3.1259 | 28.53 | 2 | 103.2 | 23.6 | 53.1 | 12.7 |
| 2 2 3 | 3.0164 | 29.59 | 2 | 24.7 | 1.3 | 1.5 | 0.0 |
| 0 1 −3 | 2.7163 | 32.95 | 2 | 34.4 | 1.9 | 4.4 | 0.1 |
| 1 −2 0 | 2.6466 | 33.84 | 2 | 34.3 | 1.8 | 4.8 | 0.1 |
| 2 −1 0 | 2.6466 | 33.84 | 2 | 32.8 | 1.7 | 3.4 | 0.0 |
| 2 3 1 | 2.6154 | 34.26 | 2 | 35.6 | 1.9 | 5.4 | 0.1 |
| 3 1 2 | 2.6144 | 34.27 | 2 | 32.1 | 1.5 | 5.3 | 0.1 |
| 1 2 −2 | 2.5484 | 35.19 | 2 | 266.1 | 100.0 | 160.9 | 78.7 |
| 2 1 −2 | 2.5483 | 35.19 | 2 | 30.7 | 1.3 | 21.2 | 1.4 |
| 1 −1 3 | 2.5472 | 35.21 | 2 | 30.2 | 1.3 | 21.1 | 1.4 |
| −1 1 3 | 2.5471 | 35.21 | 2 | 266.2 | 100.0 | 161.1 | 78.8 |
| 1 2 4 | 2.5457 | 35.23 | 2 | 30.5 | 1.3 | 21.2 | 1.4 |
| 2 1 4 | 2.5457 | 35.23 | 2 | 266.0 | 99.7 | 161.0 | 78.6 |
| 3 2 3 | 2.4982 | 35.92 | 2 | 30.5 | 1.3 | 0.9 | 0.0 |
| 0 0 4 | 2.4535 | 36.60 | 2 | 32.7 | 1.4 | 188.0 | 100.0 |
| 0 3 1 | 2.3435 | 38.38 | 2 | 162.4 | 30.8 | 58.3 | 8.8 |
| 3 0 1 | 2.3434 | 38.38 | 2 | 162.3 | 30.8 | 58.3 | 8.8 |
| 3 3 2 | 2.3432 | 38.38 | 2 | 162.7 | 30.9 | 59.0 | 9.0 |
| 3 3 1 | 2.2798 | 39.50 | 2 | 38.6 | 1.6 | 4.3 | 0.0 |
| 0 3 0 | 2.2798 | 39.50 | 2 | 36.6 | 1.5 | 4.9 | 0.1 |
| 3 0 0 | 2.2796 | 39.50 | 2 | 37.6 | 1.5 | 4.4 | 0.0 |
| 0 3 2 | 2.2791 | 39.51 | 2 | 38.4 | 1.6 | 4.7 | 0.1 |
| 3 0 2 | 2.2790 | 39.51 | 2 | 38.1 | 1.6 | 4.2 | 0.0 |
| 3 3 3 | 2.2785 | 39.52 | 2 | 36.5 | 1.5 | 4.7 | 0.1 |
| 3 3 0 | 2.1156 | 42.71 | 2 | 163.6 | 24.6 | 175.5 | 66.0 |
| 0 3 −1 | 2.1153 | 42.71 | 2 | 118.7 | 13.0 | 150.7 | 48.7 |
| 3 0 −1 | 2.1151 | 42.71 | 2 | 118.9 | 13.0 | 151.1 | 48.9 |
| 0 3 3 | 2.1142 | 42.73 | 2 | 163.5 | 24.5 | 175.3 | 65.8 |
| 3 0 3 | 2.1141 | 42.74 | 2 | 163.1 | 24.4 | 175.1 | 65.7 |
| 3 3 4 | 2.1135 | 42.75 | 2 | 119.3 | 13.1 | 151.0 | 48.8 |
| 1 2 −3 | 2.1007 | 43.02 | 2 | 19.1 | 0.3 | 25.7 | 1.4 |
| 2 1 −3 | 2.1007 | 43.02 | 2 | 22.8 | 0.5 | 34.7 | 2.5 |
| 1 −1 4 | 2.0998 | 43.04 | 2 | 22.9 | 0.5 | 35.2 | 2.6 |
| −1 1 4 | 2.0997 | 43.04 | 2 | 18.8 | 0.3 | 26.5 | 1.5 |
| 1 2 5 | 2.0987 | 43.07 | 2 | 23.4 | 0.5 | 35.7 | 2.7 |
| 2 1 5 | 2.0987 | 43.07 | 2 | 18.3 | 0.3 | 26.5 | 1.5 |
| 2 4 1 | 1.9878 | 45.60 | 2 | 150.1 | 17.9 | 29.3 | 1.6 |
| −2 2 1 | 1.9875 | 45.61 | 2 | 150.3 | 17.9 | 29.5 | 1.7 |
| 4 2 3 | 1.9869 | 45.62 | 2 | 150.5 | 18.0 | 29.4 | 1.7 |
| 0 0 5 | 1.9628 | 46.21 | 2 | 84.8 | 5.5 | 13.0 | 0.3 |
| 3 0 −2 | 1.9056 | 47.69 | 2 | 25.2 | 0.5 | 26.3 | 1.2 |
| 3 3 5 | 1.9038 | 47.73 | 2 | 24.7 | 0.4 | 26.0 | 1.2 |
| 2 4 0 | 1.8761 | 48.48 | 2 | 153.0 | 16.2 | 65.3 | 7.3 |
| −2 2 2 | 1.8755 | 48.50 | 2 | 153.4 | 16.2 | 65.1 | 7.3 |
| 4 2 4 | 1.8746 | 48.53 | 2 | 152.5 | 16.0 | 65.2 | 7.3 |
| 1 2 −4 | 1.7678 | 51.66 | 2 | 37.1 | 0.8 | 41.6 | 2.7 |
| 2 1 −4 | 1.7678 | 51.67 | 2 | 106.5 | 6.8 | 80.3 | 10.0 |
| 1 −1 5 | 1.7671 | 51.69 | 2 | 107.0 | 6.8 | 80.4 | 10.0 |
| −1 1 5 | 1.7671 | 51.69 | 2 | 37.1 | 0.8 | 41.5 | 2.7 |
| 1 2 6 | 1.7663 | 51.71 | 2 | 106.8 | 6.8 | 80.5 | 10.0 |
| 2 1 6 | 1.7663 | 51.71 | 2 | 37.1 | 0.8 | 41.7 | 2.7 |
| 4 2 −1 | 1.7253 | 53.04 | 2 | 194.6 | 21.3 | 121.0 | 21.7 |
| 2 −2 3 | 1.7246 | 53.06 | 2 | 195.1 | 21.4 | 121.2 | 21.8 |
| 2 4 5 | 1.7237 | 53.09 | 2 | 194.5 | 21.3 | 120.9 | 21.7 |
| 3 3 −2 | 1.6956 | 54.04 | 2 | 216.1 | 25.2 | 114.6 | 18.9 |
| 0 3 −3 | 1.6952 | 54.05 | 2 | 206.3 | 23.0 | 100.3 | 14.5 |
| 3 0 −3 | 1.6951 | 54.05 | 2 | 206.1 | 22.9 | 100.4 | 14.5 |
| 0 3 5 | 1.6941 | 54.09 | 2 | 216.9 | 25.3 | 115.4 | 19.2 |
| 3 0 5 | 1.6941 | 54.09 | 2 | 216.9 | 25.3 | 115.1 | 19.1 |
| 3 3 6 | 1.6935 | 54.11 | 2 | 205.4 | 22.7 | 99.5 | 14.2 |
| −1 4 1 | 1.5342 | 60.28 | 2 | 34.9 | 0.5 | 55.8 | 3.8 |
| 1 5 2 | 1.5342 | 60.28 | 2 | 42.6 | 0.8 | 59.6 | 4.3 |
| 4 −1 1 | 1.5342 | 60.28 | 2 | 43.4 | 0.8 | 59.4 | 4.3 |
| 5 1 2 | 1.5341 | 60.28 | 2 | 36.5 | 0.6 | 56.6 | 3.9 |
| 4 5 3 | 1.5340 | 60.28 | 2 | 35.8 | 0.5 | 56.2 | 3.8 |
| 5 4 3 | 1.5340 | 60.28 | 2 | 41.9 | 0.7 | 59.2 | 4.3 |
| 1 2 −5 | 1.5177 | 61.00 | 2 | 31.7 | 0.4 | 55.6 | 3.7 |
| 2 1 −5 | 1.5177 | 61.00 | 2 | 189.4 | 14.7 | 137.2 | 22.5 |
| 1 −1 6 | 1.5172 | 61.03 | 2 | 189.7 | 14.8 | 137.6 | 22.6 |
| −1 1 6 | 1.5171 | 61.03 | 2 | 31.5 | 0.4 | 55.1 | 3.6 |
| 2 1 7 | 1.5166 | 61.05 | 2 | 31.8 | 0.4 | 56.2 | 3.8 |
| 1 2 7 | 1.5166 | 61.05 | 2 | 188.9 | 14.6 | 136.4 | 22.2 |
| 1 5 1 | 1.5159 | 61.08 | 2 | 34.7 | 0.5 | 36.0 | 1.5 |
| 4 5 2 | 1.5159 | 61.08 | 2 | 20.0 | 0.2 | 46.8 | 2.6 |
| 1 −4 0 | 1.5159 | 61.08 | 2 | 147.4 | 8.9 | 54.2 | 3.5 |
| 5 4 2 | 1.5159 | 61.08 | 2 | 117.3 | 5.6 | 8.9 | 0.1 |
| 5 1 1 | 1.5159 | 61.08 | 2 | 146.4 | 8.8 | 54.0 | 3.5 |
| 4 −1 0 | 1.5158 | 61.08 | 2 | 34.8 | 0.5 | 36.4 | 1.6 |
| −1 4 2 | 1.5157 | 61.09 | 2 | 19.4 | 0.2 | 46.9 | 2.6 |
| 4 −1 2 | 1.5157 | 61.09 | 2 | 118.9 | 5.8 | 9.4 | 0.1 |
| 1 5 3 | 1.5156 | 61.10 | 2 | 118.4 | 5.7 | 9.7 | 0.1 |
| 5 1 3 | 1.5155 | 61.10 | 2 | 19.1 | 0.1 | 46.5 | 2.6 |
| 4 5 4 | 1.5153 | 61.11 | 2 | 146.3 | 8.8 | 53.5 | 3.4 |
| 5 4 4 | 1.5153 | 61.11 | 2 | 34.3 | 0.5 | 35.7 | 1.5 |
| 3 3 −3 | 1.5056 | 61.54 | 2 | 90.8 | 3.3 | 29.2 | 1.0 |
| 0 3 −4 | 1.5052 | 61.56 | 2 | 81.6 | 2.7 | 15.3 | 0.3 |
| 3 0 −4 | 1.5052 | 61.56 | 2 | 82.0 | 2.7 | 15.2 | 0.3 |
| 0 3 6 | 1.5043 | 61.60 | 2 | 91.5 | 3.4 | 30.1 | 1.1 |
| 3 0 6 | 1.5043 | 61.60 | 2 | 90.5 | 3.3 | 29.3 | 1.0 |
| 3 3 7 | 1.5038 | 61.63 | 2 | 81.3 | 2.7 | 15.2 | 0.3 |
| 4 5 1 | 1.4647 | 63.46 | 2 | 63.9 | 1.5 | 42.6 | 2.0 |
| 5 4 1 | 1.4646 | 63.46 | 2 | 115.1 | 5.0 | 39.6 | 1.8 |
| 5 1 0 | 1.4645 | 63.47 | 2 | 87.8 | 2.9 | 6.1 | 0.0 |
| 1 −4 1 | 1.4645 | 63.47 | 2 | 87.4 | 2.9 | 5.9 | 0.0 |
| −1 4 3 | 1.4641 | 63.49 | 2 | 64.6 | 1.6 | 43.0 | 2.1 |
| 4 −1 3 | 1.4641 | 63.49 | 2 | 115.6 | 5.0 | 40.6 | 1.9 |
| 1 5 4 | 1.4639 | 63.50 | 2 | 115.9 | 5.0 | 40.5 | 1.8 |
| 5 1 4 | 1.4639 | 63.50 | 2 | 65.3 | 1.6 | 43.1 | 2.1 |
| 4 5 5 | 1.4636 | 63.51 | 2 | 86.4 | 2.8 | 6.8 | 0.1 |
| 2 4 −3 | 1.4117 | 66.14 | 2 | 74.5 | 1.9 | 48.1 | 2.5 |
| −2 2 5 | 1.4109 | 66.18 | 2 | 74.5 | 1.9 | 48.0 | 2.4 |
| 4 2 7 | 1.4101 | 66.22 | 2 | 75.2 | 1.9 | 48.5 | 2.5 |
| 0 0 7 | 1.4020 | 66.65 | 2 | 32.2 | 0.4 | 48.9 | 2.5 |
| 4 5 0 | 1.3896 | 67.33 | 2 | 156.0 | 8.1 | 92.4 | 8.8 |
| 1 5 −1 | 1.3895 | 67.34 | 2 | 186.3 | 11.5 | 143.9 | 21.4 |
| 5 1 −1 | 1.3894 | 67.34 | 2 | 38.8 | 0.5 | 50.5 | 2.6 |
| 1 −4 2 | 1.3893 | 67.35 | 2 | 38.2 | 0.5 | 50.6 | 2.7 |
| −4 1 2 | 1.3892 | 67.35 | 2 | 186.8 | 11.5 | 144.4 | 21.6 |
| −1 4 4 | 1.3888 | 67.37 | 2 | 156.4 | 8.1 | 92.3 | 8.8 |
| 5 1 5 | 1.3885 | 67.39 | 2 | 156.0 | 8.0 | 92.0 | 8.8 |
| 4 5 6 | 1.3883 | 67.40 | 2 | 37.7 | 0.5 | 50.1 | 2.6 |
| 5 4 6 | 1.3882 | 67.40 | 2 | 185.9 | 11.4 | 144.0 | 21.4 |
| 3 −3 0 | 1.3530 | 69.40 | 2 | 275.6 | 23.6 | 304.4 | 92.1 |
| 3 6 3 | 1.3529 | 69.41 | 2 | 274.7 | 23.5 | 303.9 | 91.8 |
| 6 3 3 | 1.3529 | 69.41 | 2 | 274.8 | 23.5 | 304.2 | 91.9 |

## Limits

Texture, absorption, anomalous scattering and diffuse scattering are left out. Each ordering is periodic, so lines that come only from its order would be weaker, broader or absent in a disordered sample. Neutrons are strongly absorbed by natural B, and that absorption is left out. No separate long-range electric term is added to the phonons, so the splitting of longitudinal from transverse optical modes is missing at Γ and rough near it.
